# The orderings of Rb2Sr2AsN on framework F1

The nominal charges in Rb2Sr2AsN are Rb +1, Sr +2, As -3 and N -3. This lists ways in which its elements can be arranged on one framework, each relaxed, atoms and cell together. These energies come from a learned interatomic potential, not from DFT, and are for static structures at zero pressure.

Framework F1 was taken from state S3. In its cell of 48 atoms, Rb and Sr share sites, which gives 601080390 arrangements. With the shared sites taken as alike it has space group P-1, and 2 symmetry operations map the cell on itself. 1526 distinct ones were relaxed. A lattice cluster expansion proposed most of them, by importance sampling, but every energy is the potential's own. In 651 the atoms left the framework as they relaxed.

The mean cell, in Å and degrees: a 7.924, b 15.986, c 15.672, α 83.5, β 82.6, γ 90.1
Its other atoms, in fractional coordinates:
As 0.687 0.247 0.791
As 0.320 0.780 0.219
As 0.151 0.458 0.785
As 0.835 0.545 0.220
As 0.685 0.729 0.791
As 0.311 0.263 0.214
As 0.151 0.964 0.779
As 0.837 0.042 0.212
N 0.157 0.215 0.900
N 0.853 0.802 0.098
N 0.310 0.014 0.053
N 0.668 0.986 0.918
N 0.152 0.695 0.899
N 0.861 0.295 0.088
N 0.591 0.934 0.927
N 0.410 0.063 0.059
The shared sites:
1 0.260 0.789 0.417
2 0.162 0.262 0.729
3 0.780 0.479 0.416
4 0.761 0.438 0.710
5 0.285 0.566 0.297
6 0.262 0.515 0.594
7 0.808 0.740 0.264
8 0.711 0.204 0.597
9 0.374 0.323 0.893
10 0.072 0.906 0.127
11 0.927 0.097 0.876
12 0.603 0.684 0.092
13 0.396 0.093 0.870
14 0.096 0.677 0.083
15 0.904 0.324 0.927
16 0.614 0.915 0.118
17 0.296 0.284 0.415
18 0.129 0.760 0.731
19 0.764 0.975 0.414
20 0.715 0.932 0.734
21 0.305 0.048 0.270
22 0.236 0.015 0.590
23 0.874 0.230 0.274
24 0.709 0.708 0.588
25 0.365 0.823 0.903
26 0.078 0.409 0.124
27 0.914 0.588 0.888
28 0.624 0.179 0.104
29 0.381 0.598 0.854
30 0.106 0.178 0.075
31 0.903 0.820 0.931
32 0.608 0.409 0.141

Each line gives the elements on the shared sites in that order, the space group before relaxing if it isn't P1, the number of arrangements that symmetry makes the same as this one, the relaxed volume in Å³/atom, and the energy in meV per atom above the lowest state of Rb2Sr2AsN that the search found. These are the 100 lowest of the 1526, in no order.

Rb Rb Sr Rb Rb Rb Rb Rb Sr Sr Sr Rb Sr Sr Sr Sr Rb Rb Rb Rb Rb Rb Rb Rb Sr Sr Sr Sr Sr Sr Sr Sr, ×2, 39.77, +39.8
Rb Rb Rb Rb Rb Rb Rb Rb Sr Sr Sr Sr Sr Sr Sr Sr Rb Sr Rb Rb Rb Rb Rb Rb Sr Sr Sr Sr Sr Sr Rb Sr, ×2, 40.37, +42.2
Rb Rb Rb Rb Sr Rb Rb Rb Sr Sr Sr Sr Sr Sr Sr Sr Rb Rb Rb Rb Rb Rb Rb Rb Sr Rb Sr Sr Sr Sr Sr Sr, ×2, 39.90, +35.3, left the framework
Rb Rb Rb Rb Rb Rb Rb Rb Sr Sr Sr Sr Sr Sr Sr Sr Rb Rb Rb Rb Sr Rb Rb Rb Sr Sr Sr Rb Sr Sr Sr Sr, ×2, 40.01, +41.6
Rb Rb Rb Rb Rb Sr Rb Rb Sr Sr Sr Sr Sr Sr Sr Sr Rb Rb Rb Rb Rb Rb Rb Rb Sr Sr Rb Sr Sr Sr Sr Sr, ×2, 39.75, +39.2
Rb Sr Rb Rb Rb Rb Rb Rb Rb Sr Sr Sr Sr Sr Sr Sr Rb Rb Rb Rb Rb Rb Sr Rb Sr Sr Rb Sr Sr Sr Sr Sr, ×2, 40.44, +39.3, left the framework
Rb Rb Rb Rb Rb Rb Sr Rb Sr Sr Sr Rb Sr Sr Sr Sr Rb Rb Rb Rb Rb Rb Sr Rb Sr Sr Sr Rb Sr Sr Sr Sr, ×2, 40.24, +42.1
Rb Sr Rb Rb Rb Rb Rb Rb Sr Sr Sr Sr Sr Sr Sr Sr Rb Rb Rb Rb Rb Rb Rb Rb Sr Rb Sr Sr Sr Sr Sr Sr, ×2, 40.04, +26.1
Rb Rb Rb Sr Rb Rb Rb Rb Sr Sr Sr Sr Sr Sr Sr Sr Rb Rb Rb Rb Rb Rb Rb Rb Rb Sr Sr Sr Sr Sr Sr Sr, ×2, 40.12, +45.4
Rb Rb Rb Rb Rb Rb Rb Rb Sr Sr Rb Sr Sr Sr Sr Sr Rb Sr Rb Rb Rb Rb Rb Rb Sr Sr Sr Sr Sr Sr Sr Sr, ×2, 40.55, +34.5
Rb Rb Rb Rb Rb Rb Rb Rb Sr Sr Sr Sr Sr Sr Sr Sr Rb Rb Rb Rb Rb Rb Rb Sr Sr Rb Sr Sr Sr Sr Sr Sr, ×2, 39.81, +40.6
Rb Sr Rb Rb Rb Rb Rb Rb Sr Sr Sr Rb Sr Sr Sr Sr Rb Rb Rb Rb Rb Rb Sr Rb Sr Sr Rb Sr Sr Sr Sr Sr, ×2, 40.41, +43.4
Rb Sr Rb Rb Rb Rb Sr Rb Sr Sr Sr Rb Sr Sr Sr Sr Rb Rb Rb Rb Rb Rb Rb Rb Sr Sr Rb Sr Sr Sr Sr Sr, ×2, 40.10, +31.8
Rb Rb Rb Rb Rb Rb Sr Rb Sr Sr Sr Sr Rb Sr Sr Sr Rb Rb Rb Rb Rb Rb Rb Rb Sr Sr Sr Sr Sr Sr Sr Sr, ×2, 40.22, +40.4
Rb Rb Rb Rb Sr Rb Rb Rb Rb Sr Sr Sr Sr Sr Sr Sr Rb Rb Rb Rb Rb Rb Rb Rb Sr Sr Sr Sr Sr Sr Sr Sr, ×2, 40.13, +36.3
Sr Rb Rb Rb Rb Rb Rb Rb Sr Sr Sr Sr Sr Sr Sr Sr Rb Rb Rb Rb Rb Rb Rb Rb Sr Sr Sr Sr Sr Sr Sr Rb, ×2, 40.55, +39.7, left the framework
Rb Rb Rb Rb Rb Rb Rb Rb Sr Sr Sr Sr Rb Sr Sr Sr Rb Rb Rb Rb Rb Rb Sr Rb Sr Sr Sr Sr Sr Sr Sr Sr, ×2, 40.50, +37.9
Rb Rb Rb Rb Rb Rb Rb Rb Sr Sr Sr Rb Sr Sr Sr Sr Rb Rb Rb Rb Rb Rb Rb Sr Sr Sr Sr Sr Sr Sr Sr Sr, ×2, 39.99, +39.6
Rb Rb Rb Rb Rb Rb Rb Rb Sr Sr Rb Sr Sr Sr Sr Sr Rb Rb Rb Rb Sr Rb Rb Rb Sr Sr Sr Sr Sr Sr Sr Sr, ×2, 40.48, +44.6
Rb Sr Rb Rb Rb Rb Rb Rb Sr Sr Sr Sr Sr Sr Sr Sr Rb Rb Rb Rb Rb Rb Sr Rb Sr Rb Rb Sr Sr Sr Sr Sr, ×2, 40.48, +40.5
Rb Sr Rb Rb Rb Rb Rb Rb Sr Sr Sr Rb Sr Sr Sr Sr Rb Rb Rb Rb Rb Rb Rb Rb Sr Sr Sr Sr Sr Sr Sr Sr, ×2, 40.18, +26.2, left the framework
Rb Rb Rb Rb Rb Rb Sr Rb Sr Sr Sr Sr Sr Sr Sr Sr Rb Rb Rb Rb Rb Rb Rb Rb Sr Sr Sr Sr Sr Sr Sr Rb, ×2, 40.30, +29.9
Rb Sr Rb Rb Rb Rb Rb Rb Sr Rb Sr Sr Sr Sr Sr Sr Rb Rb Rb Rb Rb Rb Rb Rb Sr Sr Sr Sr Sr Sr Sr Sr, ×2, 40.70, +34.8, left the framework
Rb Rb Rb Rb Sr Rb Rb Rb Sr Rb Sr Sr Sr Sr Sr Sr Rb Rb Rb Rb Rb Rb Rb Rb Sr Sr Sr Sr Sr Sr Sr Sr, ×2, 40.38, +43.9
Rb Rb Rb Rb Rb Rb Sr Rb Sr Sr Sr Sr Sr Sr Sr Sr Rb Sr Rb Rb Rb Rb Rb Rb Sr Sr Rb Sr Sr Sr Sr Rb, ×2, 40.52, +42.8
Rb Rb Rb Sr Rb Rb Rb Rb Rb Sr Sr Sr Sr Sr Sr Sr Rb Rb Rb Rb Rb Rb Rb Rb Sr Sr Sr Sr Sr Sr Sr Sr, ×2, 40.17, +33.0
Rb Rb Rb Rb Rb Rb Sr Rb Sr Sr Sr Rb Sr Sr Sr Sr Rb Rb Rb Rb Rb Rb Sr Rb Sr Sr Sr Sr Sr Sr Sr Rb, ×2, 40.53, +36.4
Rb Rb Rb Rb Rb Rb Rb Rb Rb Sr Sr Sr Sr Sr Sr Sr Rb Sr Rb Rb Rb Rb Sr Rb Sr Sr Sr Rb Sr Sr Sr Sr, ×2, 40.36, +43.5
Rb Rb Rb Rb Rb Sr Rb Rb Sr Sr Sr Rb Sr Sr Sr Sr Rb Rb Rb Rb Rb Rb Rb Rb Sr Sr Sr Sr Sr Sr Sr Sr, ×2, 39.77, +41.5
Rb Rb Sr Rb Rb Rb Rb Rb Sr Sr Sr Sr Sr Sr Sr Sr Rb Rb Rb Rb Rb Rb Rb Rb Sr Sr Rb Sr Sr Sr Sr Sr, ×2, 39.76, +41.4
Rb Sr Rb Rb Rb Rb Sr Rb Rb Sr Sr Rb Sr Sr Sr Sr Rb Rb Rb Rb Rb Rb Rb Rb Sr Sr Sr Sr Sr Sr Sr Sr, P-1, ×1, 40.17, +29.1
Rb Rb Rb Rb Rb Rb Rb Rb Sr Sr Sr Sr Sr Sr Sr Sr Rb Rb Rb Rb Rb Rb Sr Rb Sr Sr Sr Sr Sr Sr Rb Sr, ×2, 40.25, +39.9
Rb Sr Rb Rb Rb Rb Rb Rb Rb Sr Sr Sr Sr Sr Sr Sr Rb Rb Rb Sr Rb Rb Rb Rb Sr Rb Sr Sr Sr Sr Sr Sr, ×2, 40.06, +42.9
Rb Sr Rb Rb Rb Rb Rb Rb Rb Sr Sr Rb Sr Sr Sr Sr Rb Rb Rb Rb Rb Rb Sr Rb Sr Sr Sr Sr Sr Sr Sr Sr, ×2, 40.39, +36.7
Rb Rb Rb Rb Rb Rb Sr Rb Sr Sr Sr Sr Sr Sr Sr Sr Rb Rb Rb Rb Rb Rb Rb Rb Sr Sr Sr Sr Sr Sr Rb Sr, ×2, 39.99, +34.8
Rb Sr Rb Rb Rb Rb Rb Rb Rb Sr Sr Sr Sr Sr Sr Sr Rb Rb Rb Rb Rb Rb Sr Rb Sr Rb Sr Sr Sr Sr Sr Sr, ×2, 40.26, +31.4
Rb Sr Rb Rb Rb Rb Rb Rb Sr Sr Sr Sr Sr Sr Sr Sr Rb Rb Rb Rb Rb Rb Rb Rb Sr Sr Rb Sr Sr Sr Sr Sr, ×2, 39.98, +24.5
Rb Rb Rb Sr Rb Rb Rb Rb Sr Sr Sr Sr Sr Sr Sr Sr Rb Rb Rb Rb Rb Rb Rb Rb Sr Rb Sr Sr Sr Sr Sr Sr, ×2, 40.16, +36.3
Rb Sr Rb Rb Rb Rb Rb Rb Sr Sr Sr Sr Sr Sr Sr Sr Rb Sr Rb Rb Rb Rb Rb Rb Sr Sr Rb Sr Rb Sr Sr Sr, ×2, 40.75, +42.7
Rb Rb Rb Rb Rb Rb Rb Rb Sr Sr Rb Sr Sr Sr Sr Sr Rb Rb Rb Sr Rb Rb Rb Rb Sr Sr Sr Sr Sr Sr Sr Sr, ×2, 40.22, +38.1, left the framework
Rb Sr Rb Rb Rb Rb Sr Rb Sr Sr Sr Rb Sr Sr Sr Sr Rb Rb Rb Rb Rb Rb Rb Rb Sr Sr Sr Sr Rb Sr Sr Sr, ×2, 40.38, +34.5
Rb Rb Rb Rb Rb Rb Rb Rb Sr Sr Sr Sr Sr Sr Sr Sr Rb Sr Rb Rb Rb Rb Rb Rb Sr Sr Sr Sr Sr Sr Sr Rb, ×2, 41.27, +25.5
Rb Rb Rb Rb Rb Rb Rb Sr Sr Sr Sr Sr Sr Sr Sr Sr Rb Rb Rb Rb Rb Rb Rb Rb Sr Sr Sr Sr Sr Sr Sr Rb, ×2, 40.61, +39.4, left the framework
Rb Rb Rb Rb Rb Rb Rb Rb Sr Sr Rb Sr Sr Sr Sr Sr Rb Rb Rb Rb Rb Sr Rb Rb Sr Sr Sr Sr Sr Sr Sr Sr, ×2, 40.38, +44.5
Rb Sr Rb Rb Rb Rb Rb Rb Sr Sr Sr Sr Sr Sr Sr Sr Rb Sr Rb Rb Rb Rb Rb Rb Sr Rb Rb Sr Sr Sr Sr Sr, ×2, 40.42, +39.9
Rb Rb Rb Rb Rb Rb Sr Rb Sr Sr Sr Sr Sr Sr Sr Sr Rb Rb Rb Rb Rb Rb Rb Rb Sr Sr Sr Rb Sr Sr Sr Sr, ×2, 40.07, +34.8
Rb Sr Rb Rb Rb Rb Rb Rb Sr Sr Sr Sr Sr Rb Sr Sr Rb Rb Rb Rb Rb Rb Rb Rb Sr Sr Sr Sr Sr Sr Sr Sr, ×2, 40.12, +38.4
Rb Rb Rb Rb Rb Rb Rb Rb Sr Sr Sr Sr Sr Sr Sr Sr Sr Rb Rb Rb Rb Rb Rb Rb Sr Sr Sr Sr Sr Sr Sr Rb, ×2, 40.69, +39.4
Rb Rb Rb Rb Rb Rb Rb Rb Sr Sr Sr Sr Sr Sr Sr Sr Rb Rb Rb Rb Sr Rb Rb Rb Sr Sr Sr Sr Rb Sr Sr Sr, ×2, 40.40, +39.4
Rb Rb Rb Rb Rb Rb Rb Rb Sr Sr Sr Sr Sr Sr Sr Sr Rb Rb Rb Rb Rb Rb Sr Rb Rb Sr Sr Sr Sr Sr Sr Sr, ×2, 40.18, +36.7
Rb Rb Rb Rb Rb Rb Rb Rb Sr Rb Sr Sr Sr Sr Sr Sr Rb Sr Rb Rb Rb Rb Rb Rb Sr Sr Sr Sr Sr Sr Sr Sr, ×2, 40.78, +35.1, left the framework
Rb Rb Rb Rb Rb Rb Rb Rb Sr Sr Sr Sr Sr Sr Sr Sr Rb Rb Sr Rb Rb Rb Rb Rb Sr Sr Sr Sr Rb Sr Sr Sr, ×2, 40.75, +36.8
Rb Rb Rb Rb Rb Rb Rb Sr Rb Sr Sr Sr Sr Sr Sr Sr Rb Rb Rb Rb Rb Rb Rb Rb Sr Sr Sr Sr Sr Sr Sr Sr, ×2, 39.91, +35.6
Rb Rb Rb Rb Rb Rb Rb Rb Sr Sr Sr Sr Sr Sr Sr Sr Rb Rb Rb Rb Rb Rb Sr Rb Sr Sr Rb Sr Sr Sr Sr Sr, ×2, 40.23, +28.4
Rb Rb Rb Rb Rb Rb Sr Rb Sr Sr Sr Sr Sr Sr Sr Sr Rb Rb Rb Rb Rb Rb Rb Rb Rb Sr Sr Sr Sr Sr Sr Sr, ×2, 40.00, +36.2
Rb Rb Rb Rb Rb Rb Sr Rb Rb Sr Sr Sr Sr Sr Sr Sr Rb Rb Rb Rb Rb Rb Sr Rb Sr Rb Sr Sr Sr Sr Sr Sr, ×2, 40.39, +40.4
Rb Rb Rb Rb Rb Rb Sr Rb Sr Sr Sr Sr Sr Sr Sr Sr Rb Sr Rb Rb Rb Rb Rb Rb Sr Sr Rb Sr Rb Sr Sr Sr, ×2, 40.63, +44.1
Rb Rb Rb Rb Rb Rb Rb Rb Sr Sr Sr Rb Sr Sr Sr Sr Sr Rb Rb Rb Rb Rb Rb Rb Sr Sr Sr Sr Sr Sr Sr Sr, ×2, 39.99, +40.2
Rb Rb Rb Rb Rb Rb Sr Rb Sr Sr Sr Sr Sr Rb Sr Sr Rb Rb Rb Rb Rb Rb Rb Rb Sr Sr Sr Sr Sr Sr Sr Sr, ×2, 40.01, +38.2
Rb Rb Rb Rb Rb Rb Rb Rb Sr Sr Sr Sr Sr Sr Sr Sr Rb Rb Sr Rb Rb Rb Rb Rb Sr Rb Sr Sr Sr Sr Sr Sr, ×2, 39.78, +37.5
Rb Rb Rb Rb Rb Rb Rb Sr Sr Sr Sr Rb Sr Sr Sr Sr Rb Rb Rb Rb Rb Rb Rb Rb Sr Sr Sr Sr Sr Sr Sr Sr, ×2, 39.86, +39.7
Rb Rb Rb Rb Rb Rb Rb Sr Sr Sr Sr Sr Sr Sr Sr Sr Rb Rb Rb Rb Rb Rb Rb Rb Sr Rb Sr Sr Sr Sr Sr Sr, ×2, 39.82, +39.4
Rb Rb Rb Rb Rb Rb Sr Rb Sr Sr Sr Rb Sr Sr Sr Sr Rb Rb Rb Sr Rb Rb Rb Rb Sr Rb Sr Sr Sr Sr Sr Sr, ×2, 40.09, +41.8
Rb Rb Rb Rb Rb Rb Rb Rb Sr Sr Sr Rb Sr Sr Sr Sr Rb Rb Sr Rb Rb Rb Rb Rb Sr Sr Sr Sr Sr Sr Sr Sr, ×2, 39.91, +36.8
Rb Sr Rb Rb Rb Rb Sr Rb Sr Sr Sr Rb Sr Sr Sr Sr Rb Rb Rb Rb Rb Rb Rb Rb Sr Sr Sr Sr Sr Sr Sr Rb, ×2, 40.31, +38.0
Rb Rb Rb Rb Rb Rb Rb Rb Sr Sr Sr Sr Sr Sr Sr Sr Rb Sr Rb Rb Rb Rb Rb Rb Sr Sr Sr Sr Rb Sr Sr Sr, ×2, 41.13, +25.6
Rb Rb Rb Rb Rb Rb Rb Rb Sr Sr Sr Sr Sr Sr Sr Sr Rb Rb Rb Rb Rb Rb Rb Rb Sr Sr Sr Sr Sr Sr Sr Sr, P-1, ×1, 39.98, +7.1
Rb Rb Rb Rb Rb Rb Rb Rb Sr Sr Sr Rb Sr Sr Sr Sr Rb Rb Rb Rb Sr Rb Rb Rb Sr Sr Sr Sr Sr Sr Sr Sr, ×2, 40.11, +32.4
Rb Rb Rb Rb Rb Rb Rb Rb Sr Sr Sr Sr Sr Sr Sr Sr Sr Rb Rb Rb Rb Rb Rb Rb Sr Rb Sr Sr Sr Sr Sr Sr, ×2, 39.94, +37.5
Rb Sr Rb Rb Rb Rb Rb Rb Sr Sr Sr Sr Sr Sr Sr Sr Rb Rb Rb Rb Rb Rb Rb Rb Sr Sr Sr Sr Sr Sr Rb Sr, ×2, 40.12, +40.3
Rb Rb Rb Rb Rb Rb Rb Rb Sr Sr Sr Sr Sr Sr Sr Sr Rb Rb Rb Sr Rb Rb Rb Rb Sr Sr Rb Sr Sr Sr Sr Sr, ×2, 40.13, +31.8
Rb Rb Rb Rb Rb Rb Rb Rb Sr Sr Sr Sr Sr Sr Sr Sr Sr Rb Rb Rb Rb Rb Rb Rb Sr Sr Sr Sr Rb Sr Sr Sr, ×2, 40.70, +40.8
Rb Rb Rb Sr Rb Rb Rb Rb Sr Sr Sr Sr Sr Sr Sr Sr Rb Rb Rb Rb Rb Rb Rb Rb Sr Sr Sr Sr Sr Sr Sr Rb, ×2, 40.48, +40.4
Rb Rb Rb Rb Rb Rb Rb Rb Rb Sr Sr Sr Sr Sr Sr Sr Rb Rb Rb Rb Sr Rb Rb Rb Sr Sr Sr Sr Sr Sr Sr Sr, ×2, 40.09, +32.9
Rb Rb Rb Rb Rb Rb Rb Rb Rb Sr Sr Sr Sr Sr Sr Sr Rb Rb Sr Rb Rb Rb Rb Rb Sr Sr Sr Sr Sr Sr Sr Sr, ×2, 39.92, +37.5
Rb Sr Rb Rb Rb Rb Sr Rb Sr Sr Rb Rb Sr Sr Sr Sr Rb Rb Rb Rb Rb Rb Rb Rb Sr Sr Sr Sr Sr Sr Sr Sr, ×2, 40.30, +38.5, left the framework
Rb Rb Rb Rb Rb Rb Rb Rb Sr Sr Sr Sr Sr Sr Sr Sr Rb Rb Rb Sr Rb Rb Rb Rb Sr Sr Sr Sr Rb Sr Sr Sr, ×2, 40.36, +35.1
Rb Sr Rb Rb Rb Rb Rb Rb Sr Sr Sr Sr Rb Sr Sr Sr Rb Rb Rb Rb Rb Rb Rb Rb Sr Sr Sr Sr Sr Sr Sr Sr, ×2, 40.23, +38.4
Sr Rb Rb Rb Rb Rb Rb Rb Sr Rb Sr Sr Sr Sr Sr Sr Rb Rb Rb Rb Rb Rb Rb Rb Sr Sr Sr Sr Sr Sr Sr Sr, ×2, 40.32, +44.9, left the framework
Rb Rb Rb Rb Rb Rb Rb Rb Sr Sr Sr Sr Sr Sr Sr Rb Rb Rb Rb Rb Rb Rb Sr Rb Sr Sr Sr Sr Sr Sr Sr Sr, ×2, 40.47, +37.7
Rb Rb Rb Rb Rb Rb Rb Rb Rb Sr Sr Sr Sr Sr Sr Sr Rb Rb Rb Rb Rb Rb Sr Rb Sr Sr Sr Sr Sr Sr Sr Sr, ×2, 40.56, +26.0
Rb Rb Rb Rb Rb Rb Rb Rb Sr Sr Sr Sr Sr Rb Sr Sr Rb Sr Rb Rb Rb Rb Rb Rb Sr Sr Sr Sr Sr Sr Sr Sr, ×2, 40.19, +32.5
Rb Rb Rb Rb Rb Rb Rb Rb Sr Sr Sr Rb Sr Sr Sr Sr Rb Rb Rb Rb Rb Rb Sr Rb Sr Sr Sr Sr Sr Sr Sr Sr, ×2, 40.19, +24.3
Rb Rb Rb Rb Rb Rb Rb Rb Sr Sr Sr Sr Sr Sr Sr Sr Rb Sr Rb Rb Rb Rb Rb Rb Rb Sr Sr Sr Sr Sr Sr Sr, ×2, 40.18, +31.9
Rb Rb Rb Rb Rb Rb Rb Rb Sr Sr Sr Sr Sr Sr Sr Sr Rb Rb Rb Rb Rb Sr Rb Rb Sr Sr Sr Sr Rb Sr Sr Sr, ×2, 40.67, +36.5
Rb Rb Rb Rb Rb Rb Sr Rb Sr Sr Sr Rb Sr Sr Sr Sr Rb Rb Rb Rb Rb Rb Rb Rb Sr Sr Sr Sr Sr Sr Sr Sr, ×2, 40.01, +18.0
Rb Rb Rb Rb Rb Rb Sr Rb Sr Rb Sr Sr Sr Sr Sr Sr Rb Rb Rb Rb Rb Rb Rb Rb Sr Sr Sr Sr Sr Sr Sr Sr, ×2, 40.19, +34.5
Rb Sr Rb Rb Rb Rb Rb Rb Rb Sr Sr Sr Sr Sr Sr Sr Rb Sr Rb Rb Rb Rb Rb Rb Sr Sr Sr Sr Sr Sr Sr Rb, ×2, 40.68, +36.5, left the framework
Rb Rb Sr Rb Rb Rb Rb Rb Sr Sr Sr Sr Sr Sr Sr Sr Rb Rb Rb Rb Rb Rb Rb Rb Sr Sr Sr Sr Sr Sr Sr Rb, ×2, 39.99, +43.5
Rb Sr Rb Rb Rb Rb Sr Rb Sr Sr Sr Rb Sr Sr Sr Sr Rb Rb Rb Rb Rb Rb Rb Rb Sr Sr Sr Rb Sr Sr Sr Sr, ×2, 40.25, +44.5, left the framework
Rb Rb Rb Rb Rb Rb Rb Rb Sr Sr Sr Sr Sr Sr Sr Sr Rb Rb Rb Rb Rb Rb Sr Rb Sr Rb Sr Sr Sr Sr Sr Sr, ×2, 40.06, +19.9, left the framework
Rb Rb Rb Rb Rb Rb Rb Rb Sr Sr Sr Sr Sr Sr Sr Sr Rb Sr Rb Rb Rb Rb Sr Rb Sr Rb Sr Sr Rb Sr Sr Sr, ×2, 41.23, +39.1
Rb Rb Rb Rb Rb Rb Rb Rb Sr Sr Sr Sr Sr Rb Sr Sr Rb Rb Rb Rb Sr Rb Rb Rb Sr Sr Sr Sr Sr Sr Sr Sr, ×2, 40.14, +44.7
Rb Rb Rb Rb Rb Rb Rb Rb Sr Sr Sr Sr Sr Sr Sr Sr Rb Rb Rb Rb Sr Rb Rb Rb Sr Sr Rb Sr Sr Sr Sr Sr, ×2, 40.05, +32.4
Sr Rb Rb Rb Rb Rb Rb Rb Sr Sr Sr Sr Sr Sr Sr Sr Rb Rb Rb Rb Rb Rb Rb Rb Sr Rb Sr Sr Sr Sr Sr Sr, ×2, 39.73, +40.4
Rb Rb Rb Rb Rb Rb Rb Rb Sr Sr Sr Sr Sr Sr Sr Sr Rb Rb Rb Rb Sr Rb Rb Rb Rb Sr Sr Sr Sr Sr Sr Sr, ×2, 40.24, +42.8
Rb Rb Rb Rb Rb Rb Rb Rb Sr Sr Sr Sr Sr Sr Rb Sr Rb Sr Rb Rb Rb Rb Rb Rb Sr Sr Sr Sr Sr Sr Sr Sr, ×2, 40.15, +40.1
Rb Rb Rb Rb Rb Rb Rb Rb Sr Sr Sr Sr Sr Sr Sr Sr Rb Rb Sr Rb Rb Rb Rb Rb Sr Sr Rb Sr Sr Sr Sr Sr, ×2, 39.83, +38.9
Rb Rb Rb Rb Rb Rb Sr Rb Sr Sr Sr Sr Sr Sr Sr Sr Rb Rb Rb Rb Rb Rb Rb Rb Sr Sr Sr Sr Rb Sr Sr Sr, ×2, 40.34, +28.3
Rb Rb Rb Rb Rb Rb Sr Rb Sr Sr Sr Rb Sr Sr Sr Sr Rb Rb Rb Rb Rb Rb Sr Rb Sr Sr Rb Sr Sr Sr Sr Sr, ×2, 40.34, +36.2

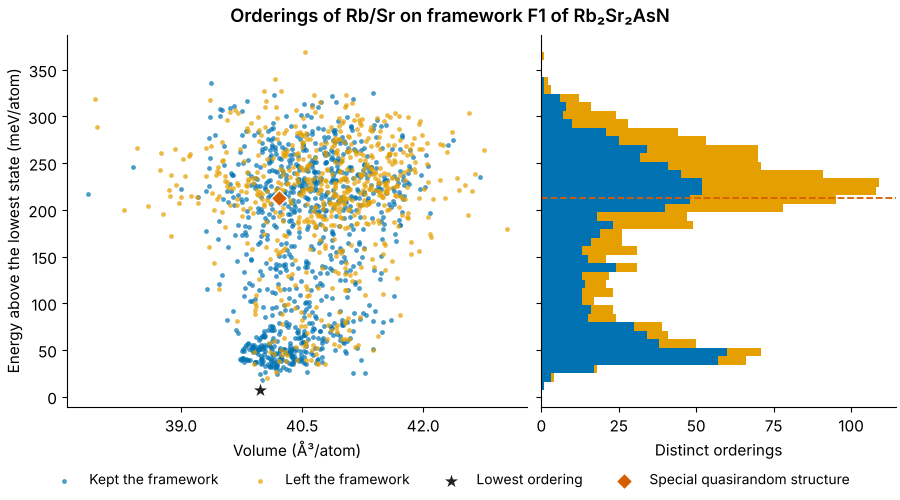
A sample of 1,526 orderings of Rb/Sr in the 48-atom cell of framework F1, weighted towards low energies, lies from +7.1 to +369.4 meV/atom once relaxed. The special quasirandom structure lies at +212.2. In 651 the atoms left the framework.
